# Thermoelectric transport: Si3Ge3C10Se2S2N20F20, polymorph S34

The bands are VASP's, in r²SCAN, with a Hubbard U where the polymorph has one.

The nominal charges in Si3Ge3C10Se2S2N20F20 are Si +4, Ge +4, C +4, Se +4, S +4, N -3 and F -1.

## Thermoelectric transport in Si3Ge3C10Se2S2N20F20 (S34)

The values are those of state S34, which stands for the polymorph. The bands, and any rates of scattering, are those of the calculation of the carriers.

### From the bands alone

The Seebeck coefficient S is the mean entropy that a carrier takes with it, over its charge. It depends on how the time between collisions changes with energy, and not on its size, so with few carriers, all of one kind, the bands nearly settle it. Rigid bands are filled to each doping. Two simple models show how much it hangs on the scattering: one time for all carriers, and a rate in proportion to the density of states, as sound waves give. σ/τ is the conductivity for each second of that one time. A mean S is tr(σS)/tr σ, in which each direction counts by its conductivity, so off-diagonal terms can put it outside the three entries shown. The second model's rate can turn the sign of S, which is that model's doing and no prediction. Where heat excites about as many carriers as the doping gives, electrons and holes cancel in S, which then hangs on the gap and on the ratio of their times.

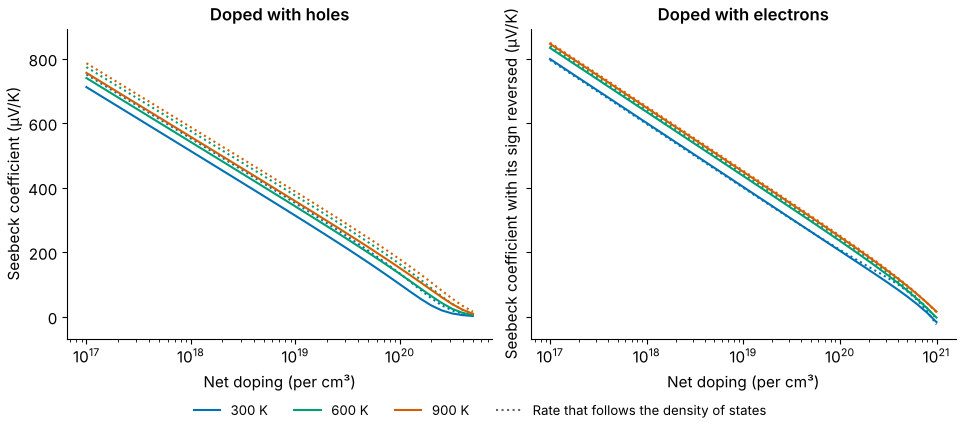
The Seebeck coefficient of Si3Ge3C10Se2S2N20F20 (S34) from its bands alone, for grains side by side. Solid lines give every carrier the same time between collisions, and dotted ones a rate of scattering in proportion to the density of states.

With holes, BoltzTraP2's sums give the following, with S in μV/K:

| T (K) | Net doping per cm³ | Fermi level into the band (eV) | S xx | S yy | S zz | Mean S | Mean S in the second model | σ/τ (S/(m s)) |
| --- | --- | --- | --- | --- | --- | --- | --- | --- |
| 300 | 10¹⁷ | −0.177 | +712 | +662 | +634 | +712 | +751 | 8.93×10¹⁵ |
| 300 | 3×10¹⁷ | −0.148 | +617 | +567 | +540 | +617 | +657 | 2.68×10¹⁶ |
| 300 | 10¹⁸ | −0.117 | +514 | +463 | +436 | +514 | +553 | 8.93×10¹⁶ |
| 300 | 3×10¹⁸ | −0.088 | +419 | +368 | +341 | +419 | +458 | 2.68×10¹⁷ |
| 300 | 10¹⁹ | −0.055 | +314 | +264 | +235 | +314 | +352 | 8.91×10¹⁷ |
| 300 | 3×10¹⁹ | −0.022 | +215 | +167 | +137 | +215 | +253 | 2.66×10¹⁸ |
| 300 | 10²⁰ | +0.029 | +101 | +58 | +27 | +101 | +134 | 8.61×10¹⁸ |
| 300 | 3×10²⁰ | +0.198 | +12 | −19 | −35 | +12 | +23 | 2.10×10¹⁹ |
| 600 | 10¹⁷ | −0.371 | +740 | +695 | +669 | +740 | +774 | 8.43×10¹⁵ |
| 600 | 3×10¹⁷ | −0.314 | +646 | +600 | +574 | +646 | +679 | 2.53×10¹⁶ |
| 600 | 10¹⁸ | −0.252 | +542 | +496 | +470 | +542 | +576 | 8.43×10¹⁶ |
| 600 | 3×10¹⁸ | −0.195 | +447 | +401 | +375 | +447 | +481 | 2.53×10¹⁷ |
| 600 | 10¹⁹ | −0.130 | +342 | +296 | +270 | +342 | +376 | 8.41×10¹⁷ |
| 600 | 3×10¹⁹ | −0.068 | +245 | +199 | +172 | +245 | +278 | 2.50×10¹⁸ |
| 600 | 10²⁰ | +0.020 | +133 | +85 | +56 | +133 | +163 | 8.10×10¹⁸ |
| 600 | 3×10²⁰ | +0.205 | +29 | −3 | −45 | +29 | +45 | 2.03×10¹⁹ |
| 900 | 10¹⁷ | −0.574 | +756 | +575 | +687 | +756 | +786 | 7.99×10¹⁵ |
| 900 | 3×10¹⁷ | −0.488 | +662 | +603 | +593 | +662 | +691 | 2.40×10¹⁶ |
| 900 | 10¹⁸ | −0.395 | +558 | +513 | +489 | +558 | +588 | 7.99×10¹⁶ |
| 900 | 3×10¹⁸ | −0.309 | +463 | +420 | +394 | +463 | +493 | 2.39×10¹⁷ |
| 900 | 10¹⁹ | −0.213 | +358 | +315 | +289 | +358 | +388 | 7.96×10¹⁷ |
| 900 | 3×10¹⁹ | −0.121 | +262 | +218 | +191 | +262 | +291 | 2.37×10¹⁸ |
| 900 | 10²⁰ | +0.001 | +151 | +108 | +76 | +151 | +178 | 7.64×10¹⁸ |
| 900 | 3×10²⁰ | +0.211 | +44 | +34 | −9 | +44 | +62 | 1.95×10¹⁹ |

With four different tenths of the k-points left out of the fit, the mean S at 300 K and 10¹⁹ holes per cm³ is +313.6, +313.6, +313.7 and +313.7.

With electrons, BoltzTraP2's sums give the following, with S in μV/K:

| T (K) | Net doping per cm³ | Fermi level into the band (eV) | S xx | S yy | S zz | Mean S | Mean S in the second model | σ/τ (S/(m s)) |
| --- | --- | --- | --- | --- | --- | --- | --- | --- |
| 300 | 10¹⁷ | −0.190 | −750 | −802 | −717 | −799 | −796 | 1.14×10¹⁵ |
| 300 | 3×10¹⁷ | −0.161 | −655 | −708 | −622 | −705 | −702 | 3.43×10¹⁵ |
| 300 | 10¹⁸ | −0.130 | −551 | −604 | −518 | −601 | −598 | 1.14×10¹⁶ |
| 300 | 3×10¹⁸ | −0.101 | −456 | −509 | −424 | −506 | −503 | 3.43×10¹⁶ |
| 300 | 10¹⁹ | −0.070 | −352 | −406 | −320 | −403 | −400 | 1.14×10¹⁷ |
| 300 | 3×10¹⁹ | −0.040 | −256 | −311 | −226 | −308 | −307 | 3.41×10¹⁷ |
| 300 | 10²⁰ | −0.003 | −149 | −207 | −127 | −205 | −208 | 1.11×10¹⁸ |
| 300 | 3×10²⁰ | +0.043 | −48 | −112 | −56 | −110 | −124 | 3.14×10¹⁸ |
| 300 | 10²¹ | +0.163 | −4 | +17 | −134 | +16 | +24 | 6.34×10¹⁸ |
| 600 | 10¹⁷ | −0.418 | −793 | −835 | −817 | −834 | −840 | 9.31×10¹⁴ |
| 600 | 3×10¹⁷ | −0.361 | −698 | −740 | −722 | −739 | −745 | 2.79×10¹⁵ |
| 600 | 10¹⁸ | −0.299 | −595 | −637 | −619 | −635 | −641 | 9.30×10¹⁵ |
| 600 | 3×10¹⁸ | −0.242 | −500 | −542 | −524 | −540 | −546 | 2.79×10¹⁶ |
| 600 | 10¹⁹ | −0.179 | −396 | −438 | −421 | −436 | −442 | 9.28×10¹⁶ |
| 600 | 3×10¹⁹ | −0.121 | −301 | −343 | −328 | −341 | −347 | 2.76×10¹⁷ |
| 600 | 10²⁰ | −0.053 | −195 | −236 | −232 | −235 | −242 | 8.98×10¹⁷ |
| 600 | 3×10²⁰ | +0.020 | −98 | −134 | −162 | −133 | −140 | 2.48×10¹⁸ |
| 600 | 10²¹ | +0.147 | −7 | +3 | −132 | +3 | +7 | 4.90×10¹⁸ |
| 900 | 10¹⁷ | −0.662 | −821 | −847 | −882 | −846 | −850 | 7.08×10¹⁴ |
| 900 | 3×10¹⁷ | −0.577 | −728 | −752 | −788 | −752 | −755 | 2.12×10¹⁵ |
| 900 | 10¹⁸ | −0.484 | −625 | −649 | −684 | −648 | −652 | 7.08×10¹⁵ |
| 900 | 3×10¹⁸ | −0.398 | −530 | −554 | −589 | −553 | −557 | 2.12×10¹⁶ |
| 900 | 10¹⁹ | −0.304 | −426 | −450 | −486 | −449 | −453 | 7.05×10¹⁶ |
| 900 | 3×10¹⁹ | −0.218 | −331 | −355 | −393 | −354 | −358 | 2.10×10¹⁷ |
| 900 | 10²⁰ | −0.119 | −227 | −248 | −293 | −248 | −251 | 6.77×10¹⁷ |
| 900 | 3×10²⁰ | −0.019 | −130 | −147 | −209 | −146 | −149 | 1.83×10¹⁸ |
| 900 | 10²¹ | +0.127 | −30 | −16 | −119 | −16 | −14 | 3.72×10¹⁸ |

With four different tenths of the k-points left out of the fit, the mean S at 300 K and 10¹⁹ electrons per cm³ is −402.6, −402.6, −402.4 and −402.5.

### Limits

The error bar on a Seebeck coefficient from the bands alone is its largest change when a tenth of the k-points is left out of the fit. That covers the sampling alone, and not the functional or the model. Along [0 1 0] and [0 1 2] the holes' mass is over 3, so their motion that way would be by hopping, and band transport's values along it aren't to be believed. Along [1 0 0] and [0 1 2] the electrons' mass is over 3, so their motion that way would be by hopping, and band transport's values along it aren't to be believed. Spin–orbit coupling is left out of S34, though heavy elements make up much of a band edge in the run that relaxed the cell, so that side's mass is uncertain. No power factor is given. The least direct gap is under 0.5 eV in the r²SCAN+rVV10 run that relaxed the cell, so the lightest mass is probably too small. The bands are taken as rigid, and as they are at 0 K. Whether the crystal can be doped so far, or survives these temperatures, isn't decided here.
